# Raman spectrum: Nb5Ag3Cl28, polymorph S2

The nominal charges in Nb5Ag3Cl28 are Nb +5, Ag +1 and Cl -1.

## The Raman tensors

A vibration scatters light if it changes the polarisability. The modes are from r²SCAN+rVV10. Third-order perturbation theory in r²SCAN, in our DFT code, gives how a shift of each atom changes the cell's polarisability. It also gives an estimate of its own error.

It returned these slopes of the polarisability in Å², for a shift of each atom along each axis, and 0.13 Å² as its estimate of any one's error. They were then made to sum to zero over the atoms, and averaged over the symmetry.

| Atom | Shift | xx | yy | zz | yz | xz | xy |
| --- | --- | --- | --- | --- | --- | --- | --- |
| Cl1 | x | 13.1239 | 1.0914 | 4.2282 | -0.6055 | -6.2242 | 5.4048 |
| Cl1 | y | -0.2318 | 1.4149 | -1.4295 | -3.7235 | 1.5157 | 0.7092 |
| Cl1 | z | -12.1735 | -16.5973 | -7.0425 | -1.1075 | -4.9086 | -1.7954 |
| Cl2 | x | -6.8137 | -5.5787 | -4.1210 | 2.5534 | -1.6589 | 5.4247 |
| Cl2 | y | 3.1539 | 18.8561 | 12.4047 | -2.2038 | 0.5144 | -3.2075 |
| Cl2 | z | -1.2911 | 1.1773 | 3.7358 | 9.6637 | -3.2419 | 1.3963 |
| Cl3 | x | -6.4758 | -0.1650 | -3.1653 | 0.6686 | 6.0964 | -2.5993 |
| Cl3 | y | -2.7508 | -4.5315 | 1.0164 | 8.5729 | 1.4923 | -2.8462 |
| Cl3 | z | 5.3686 | 1.4837 | 19.7973 | 2.0706 | -1.7410 | 0.4174 |
| Cl4 | x | 11.1484 | -0.1083 | 1.7637 | -1.2889 | 3.2319 | -2.4550 |
| Cl4 | y | -9.8607 | -11.9070 | -11.3684 | 1.5500 | -1.8571 | 0.7295 |
| Cl4 | z | -7.6960 | -5.5557 | -9.7018 | -7.6491 | 2.1169 | -1.3789 |
| Cl5 | x | -21.4521 | -6.2696 | -3.6469 | -0.9728 | -2.8076 | -0.6383 |
| Cl5 | y | -1.6044 | -7.9676 | -4.3080 | -4.1683 | 0.7722 | -5.0587 |
| Cl5 | z | -2.0186 | -3.7895 | -12.3742 | -5.1308 | -4.2345 | 0.1530 |
| Cl6 | x | 15.6211 | 7.2036 | 8.3057 | -5.1641 | -5.8665 | -1.8258 |
| Cl6 | y | -2.2759 | 10.5062 | 3.5094 | -0.7846 | -8.4795 | 3.3157 |
| Cl6 | z | 8.5841 | 14.7197 | 11.4759 | 1.8201 | -0.1113 | -3.8313 |
| Cl7 | x | 7.9476 | 3.3259 | 6.7811 | -0.8831 | -7.5303 | 2.1678 |
| Cl7 | y | 0.7926 | 7.7276 | 1.8652 | -9.2037 | -0.6086 | 3.7094 |
| Cl7 | z | -5.9914 | -7.3079 | -27.7586 | 2.0290 | 4.4991 | -0.8992 |
| Cl8 | x | -15.2412 | -3.5576 | -9.8878 | 1.6152 | -4.1509 | -0.0607 |
| Cl8 | y | 0.2641 | -5.3216 | -6.6289 | -0.6758 | -0.8103 | -2.6282 |
| Cl8 | z | -2.5771 | -2.2665 | -17.2387 | -2.6142 | -6.7779 | -0.5928 |
| Cl9 | x | 12.6724 | 7.6138 | 3.1635 | -1.4175 | -6.3340 | 3.9189 |
| Cl9 | y | -0.2344 | 11.7977 | -2.0596 | -1.8786 | 2.2685 | 0.3527 |
| Cl9 | z | -7.3531 | -18.9903 | -2.9336 | -0.1568 | -3.3734 | 2.3658 |
| Cl10 | x | -16.6386 | 7.5785 | -6.2375 | 1.3249 | 0.5603 | 2.1029 |
| Cl10 | y | 11.3712 | 36.1577 | 8.5863 | -0.6410 | 0.5700 | 1.0092 |
| Cl10 | z | 1.2151 | -4.1052 | 4.3773 | 3.2431 | -4.6094 | 1.1997 |
| Cl11 | x | -13.8371 | -5.2144 | -8.8855 | 4.5784 | 6.2035 | 2.0683 |
| Cl11 | y | 1.0969 | -7.7811 | -5.0500 | 1.3377 | 9.8847 | -3.5135 |
| Cl11 | z | -8.4473 | -10.5722 | -10.5434 | -0.3857 | 1.0320 | 3.6240 |
| Cl12 | x | -8.7579 | -0.5599 | -5.2458 | -0.0934 | 0.2964 | 4.2708 |
| Cl12 | y | 7.0185 | 10.5616 | 11.6200 | 4.6937 | 0.7086 | -1.5449 |
| Cl12 | z | -1.1076 | -0.0071 | 6.2572 | 9.0017 | -2.9235 | 1.6902 |
| Cl13 | x | -8.2917 | -3.3379 | -4.2897 | 2.2719 | 5.5488 | -3.0000 |
| Cl13 | y | -0.8631 | -7.9415 | 1.4782 | 10.7918 | 1.2553 | -3.8422 |
| Cl13 | z | 7.0245 | 11.9390 | 26.4299 | -0.4527 | -3.2064 | 1.9253 |
| Cl14 | x | 7.1167 | 6.1133 | 3.6286 | -2.2415 | 1.1032 | -5.9377 |
| Cl14 | y | -2.2244 | -20.8321 | -12.9633 | -0.5866 | -0.3731 | 3.0632 |
| Cl14 | z | 1.7177 | -0.7851 | -5.2191 | -11.2506 | 3.2778 | -1.3561 |
| Cl15 | x | 13.2367 | -8.5538 | 6.6379 | 1.0757 | 0.1640 | -1.6016 |
| Cl15 | y | -11.1735 | -16.2123 | -11.9772 | -2.6473 | 0.0996 | -2.0976 |
| Cl15 | z | -0.1694 | 5.4826 | -5.5527 | -5.3719 | 2.2021 | -0.7955 |
| Cl16 | x | -14.6721 | -2.9544 | -5.8626 | 0.4267 | 8.3095 | -4.0497 |
| Cl16 | y | -0.6109 | -3.0217 | 1.8274 | 3.4912 | -2.0899 | -1.4232 |
| Cl16 | z | 12.4295 | 20.1972 | 11.2414 | 2.1443 | 1.7706 | 0.8550 |
| Cl17 | x | -13.5685 | -1.5112 | -2.1165 | 1.3395 | -3.4918 | 4.2621 |
| Cl17 | y | 9.8803 | 20.2068 | 9.5249 | -1.3314 | 2.0910 | -2.1301 |
| Cl17 | z | 5.6687 | 5.4523 | 8.8597 | 9.4990 | -2.8543 | 1.1609 |
| Cl18 | x | 7.3570 | 2.2270 | 3.0728 | -1.2036 | -5.9600 | 3.4120 |
| Cl18 | y | 2.2381 | 10.2656 | -1.8537 | -8.0478 | -1.7752 | 3.1738 |
| Cl18 | z | -5.3344 | -7.1236 | -17.6944 | -0.4738 | 1.9473 | -0.2120 |
| Cl19 | x | 20.5479 | 1.0483 | 5.1620 | 0.9447 | 2.0911 | 1.6754 |
| Cl19 | y | -0.4506 | 5.5205 | 4.3632 | 3.9173 | -0.4196 | 5.2206 |
| Cl19 | z | -0.3849 | 1.4819 | 13.1151 | 5.6163 | 4.5037 | 0.1038 |
| Cl20 | x | 17.9919 | -7.5641 | 5.2955 | -0.0745 | 2.0722 | -3.6375 |
| Cl20 | y | -10.2115 | -41.9964 | -9.2103 | 3.8938 | -1.6239 | 0.5794 |
| Cl20 | z | -3.6183 | 5.2248 | -3.0226 | -4.2787 | 3.2682 | -2.2044 |
| Cl21 | x | 16.9750 | 3.6480 | 4.6044 | -3.9865 | 1.5555 | -0.9119 |
| Cl21 | y | 1.8887 | 7.2384 | 10.2465 | 2.6312 | 0.2901 | 2.8944 |
| Cl21 | z | 5.7336 | 7.5646 | 20.4960 | 5.4846 | 4.8736 | 0.5070 |
| Cl22 | x | -15.6599 | -7.3444 | -7.1507 | 1.1913 | -2.2638 | -3.2530 |
| Cl22 | y | -1.9548 | -7.8363 | -6.1186 | -4.9114 | -0.2486 | -4.3548 |
| Cl22 | z | 0.1704 | -7.4587 | -13.7474 | -5.8556 | -4.4244 | -0.4631 |
| Cl23 | x | 16.3421 | 7.1976 | 7.1815 | -2.2335 | 1.1232 | 2.5692 |
| Cl23 | y | 1.7738 | 5.8760 | 5.5030 | 3.8786 | -0.0348 | 3.1766 |
| Cl23 | z | 0.6170 | 7.2201 | 11.6201 | 3.3403 | 3.2153 | 0.0143 |
| Cl24 | x | -5.5904 | 0.4098 | -0.9560 | -2.2233 | 0.9919 | 0.6632 |
| Cl24 | y | 0.4305 | -0.1143 | 7.9218 | 3.6269 | -1.1204 | 0.5955 |
| Cl24 | z | 3.5789 | 1.7015 | 6.0397 | 4.8997 | -1.6081 | -1.3814 |
| Cl25 | x | -15.9462 | -11.9926 | -7.0572 | 1.4003 | 1.5770 | 0.2757 |
| Cl25 | y | 3.0030 | -14.4565 | -0.1663 | -0.7739 | 6.8556 | -4.1162 |
| Cl25 | z | -5.6477 | -11.2828 | -6.5801 | -1.0744 | -4.2003 | 3.9368 |
| Cl26 | x | 19.5990 | 14.3558 | 4.0117 | -0.0801 | 3.1658 | 0.4085 |
| Cl26 | y | 3.2916 | 15.0307 | 2.8282 | 2.6449 | -0.2590 | 3.7389 |
| Cl26 | z | 2.9806 | 9.3117 | 12.9041 | 3.7106 | 7.1516 | -0.4167 |
| Cl27 | x | -6.2647 | -6.7378 | -2.9109 | 0.4635 | 6.7969 | -3.2417 |
| Cl27 | y | -1.8443 | -16.2122 | 3.1033 | 7.2089 | -0.3041 | -3.5328 |
| Cl27 | z | 7.0219 | 17.2830 | 15.5984 | -1.4607 | -2.3128 | -1.9375 |
| Cl28 | x | 5.1555 | -0.6995 | 1.3733 | 2.1881 | -2.1918 | -0.5334 |
| Cl28 | y | -0.5401 | 2.2791 | -4.6502 | -2.8154 | 2.4271 | -0.3563 |
| Cl28 | z | -1.4883 | -3.4410 | -6.0216 | -6.8763 | 1.4562 | 1.6580 |
| Nb1 | x | -7.3661 | 0.4548 | 3.0794 | -2.7137 | -12.7563 | 1.3813 |
| Nb1 | y | -1.9801 | 5.8469 | 3.1074 | -5.3188 | -3.5862 | -1.2000 |
| Nb1 | z | -0.6727 | 3.3983 | -8.8691 | 1.7501 | 1.8122 | -2.4570 |
| Nb2 | x | -0.0566 | 0.6619 | -2.0950 | 0.3400 | 7.4026 | -6.4682 |
| Nb2 | y | -2.5636 | -20.3886 | -8.7384 | 1.4729 | 0.1230 | 1.9577 |
| Nb2 | z | 2.8918 | -1.8682 | 23.4966 | -5.1492 | -0.6399 | 1.6405 |
| Nb3 | x | -1.8001 | -2.6340 | 4.0583 | -0.0179 | -3.3672 | 7.8425 |
| Nb3 | y | -0.5515 | 18.6503 | 3.6840 | -1.6120 | -0.6105 | -1.2191 |
| Nb3 | z | -10.1695 | -3.3463 | -23.9534 | 6.7840 | 2.4305 | -2.3070 |
| Nb4 | x | 8.6740 | 2.0298 | -5.9195 | 3.9961 | 18.1190 | -1.3563 |
| Nb4 | y | 1.3291 | -13.8126 | 1.9321 | 6.3841 | 4.8132 | 7.7536 |
| Nb4 | z | -3.4413 | -22.0018 | -2.3270 | 1.0281 | 3.6570 | 0.8236 |
| Nb5 | x | -11.2281 | 2.8329 | 4.2916 | -3.2096 | -18.3044 | -3.8563 |
| Nb5 | y | 6.4507 | 3.7322 | 4.5995 | -8.4623 | -5.9706 | -1.5620 |
| Nb5 | z | 8.6098 | 23.3645 | -2.5550 | -4.1111 | -0.6996 | 0.0487 |
| Ag1 | x | -4.4761 | 5.2401 | 1.2474 | 2.0971 | 7.4679 | -2.4424 |
| Ag1 | y | -3.5873 | 6.4498 | -12.3707 | -4.5227 | -4.8213 | 2.3674 |
| Ag1 | z | 5.2964 | -7.4591 | -13.1330 | -7.1856 | 2.6225 | -1.6714 |
| Ag2 | x | -7.2962 | 12.4749 | -2.0094 | -1.0033 | 7.0267 | -2.5580 |
| Ag2 | y | -2.4156 | 17.5760 | -6.2578 | -4.5734 | -4.4171 | 2.7246 |
| Ag2 | z | 5.6943 | -15.2686 | -5.9229 | -8.8094 | 3.1764 | -1.5701 |
| Ag3 | x | 7.9238 | -10.7243 | 3.6706 | 0.9373 | -7.9965 | 2.5789 |
| Ag3 | y | 3.9462 | -15.3605 | 6.0295 | 2.7863 | 3.7286 | -2.4380 |
| Ag3 | z | -5.0207 | 12.2245 | 6.7463 | 7.3089 | -3.1456 | 1.7494 |

Summing over the atoms with a mode's eigenvector, over the roots of the masses, gives its Raman tensor, in Å²/√amu. A degenerate mode has one for each partner.

| cm⁻¹ | Symmetry | xx | yy | zz | yz | xz | xy |
| --- | --- | --- | --- | --- | --- | --- | --- |
| 24.6 | A | 0.020 | 0.426 | 0.965 | 0.457 | 0.143 | -0.018 |
| 25.2 | A | -0.004 | -0.124 | -0.780 | -0.308 | 0.110 | 0.027 |
| 28.9 | A | -0.112 | -0.188 | -0.085 | -0.126 | -0.132 | 0.116 |
| 31.7 | A | -0.063 | 0.610 | 0.675 | 0.634 | -0.068 | -0.134 |
| 32.8 | A | -0.046 | 0.055 | 0.480 | 0.383 | -0.002 | 0.058 |
| 36.1 | A | 0.017 | -0.078 | -0.455 | -0.156 | -0.076 | -0.058 |
| 36.5 | A | -0.091 | -0.296 | -0.844 | -0.607 | 0.057 | -0.081 |
| 39.5 | A | -0.090 | 0.169 | -0.379 | -0.082 | 0.000 | -0.073 |
| 40.6 | A | 0.141 | 0.104 | -0.536 | -0.183 | -0.159 | 0.141 |
| 43.7 | A | -0.309 | 0.649 | 0.586 | 0.204 | -0.112 | 0.065 |
| 47.4 | A | 0.025 | -0.140 | -0.816 | -0.196 | 0.208 | -0.034 |
| 49.9 | A | -0.001 | 0.046 | 0.702 | -0.075 | 0.058 | -0.059 |
| 52.2 | A | -0.387 | 0.334 | -0.252 | 0.025 | -0.150 | 0.109 |
| 53.7 | A | -0.632 | 0.652 | 0.749 | 0.252 | 0.310 | 0.118 |
| 54.7 | A | -0.064 | -0.294 | -0.111 | -0.086 | -0.141 | 0.028 |
| 55.3 | A | -0.274 | 0.306 | 0.192 | -0.171 | 0.141 | 0.025 |
| 59.1 | A | -0.642 | -0.287 | 0.367 | -0.226 | 0.251 | -0.086 |
| 59.8 | A | 0.095 | 0.040 | 0.508 | 0.391 | -0.049 | 0.141 |
| 62.4 | A | 0.300 | -0.142 | 0.395 | 0.021 | -0.146 | -0.015 |
| 63.9 | A | 0.198 | -0.095 | -0.701 | -0.134 | 0.242 | -0.050 |
| 69.2 | A | 0.089 | -0.668 | 0.613 | 0.221 | 0.489 | -0.273 |
| 70.2 | A | 0.171 | 0.151 | 0.026 | 0.106 | 0.246 | 0.113 |
| 70.9 | A | 0.218 | 0.277 | -0.308 | 0.230 | 0.385 | -0.231 |
| 73.2 | A | 0.214 | 0.335 | -0.217 | -0.017 | 0.127 | -0.189 |
| 76.3 | A | -0.158 | -0.008 | 0.086 | 0.073 | 0.071 | -0.087 |
| 77.4 | A | -0.075 | 0.230 | -0.027 | 0.051 | -0.088 | 0.003 |
| 80.0 | A | 0.759 | -0.274 | -0.421 | -0.168 | -0.121 | -0.136 |
| 80.7 | A | 0.081 | 0.295 | -0.278 | 0.160 | -0.213 | 0.019 |
| 83.2 | A | -0.264 | -0.158 | -0.173 | 0.100 | 0.013 | -0.045 |
| 85.3 | A | 0.117 | -0.385 | 0.397 | 0.191 | 0.246 | 0.117 |
| 89.4 | A | 0.246 | -0.382 | 0.006 | 0.168 | -0.080 | -0.271 |
| 90.6 | A | -0.335 | -0.038 | 0.026 | 0.215 | -0.018 | 0.233 |
| 93.5 | A | -0.218 | 0.502 | 0.096 | -0.281 | 0.106 | 0.170 |
| 98.7 | A | -0.320 | -0.989 | -0.404 | 0.300 | 0.363 | 0.185 |
| 102.0 | A | 0.090 | 0.762 | -0.907 | 0.075 | 0.169 | -0.096 |
| 103.8 | A | 0.311 | -0.455 | 0.684 | -0.503 | 0.007 | 0.411 |
| 106.7 | A | 0.410 | -0.944 | 0.220 | 0.165 | -0.733 | -0.605 |
| 110.4 | A | -0.256 | 0.090 | 0.030 | -0.026 | 0.074 | 0.284 |
| 113.3 | A | 0.258 | -0.463 | -0.604 | 0.788 | -0.226 | -0.157 |
| 115.3 | A | -0.583 | 0.264 | 0.339 | -0.965 | 0.395 | -0.004 |
| 118.6 | A | -0.457 | 0.666 | -0.201 | -1.326 | 0.184 | -0.042 |
| 122.0 | A | -0.719 | 1.704 | -0.757 | -0.971 | -0.085 | 0.502 |
| 124.1 | A | -0.583 | 0.208 | -0.159 | 0.023 | 0.139 | 0.170 |
| 125.0 | A | -0.194 | -0.021 | -0.582 | -0.510 | 0.289 | -0.324 |
| 130.4 | A | 0.754 | -0.038 | 0.193 | 0.302 | -0.008 | -0.188 |
| 131.9 | A | -0.701 | 0.322 | 1.175 | 0.947 | -0.062 | 0.463 |
| 133.8 | A | -0.531 | -0.470 | 1.339 | 1.037 | 0.003 | -0.111 |
| 136.7 | A | 0.075 | -0.286 | 0.619 | 1.214 | 0.673 | -0.184 |
| 143.4 | A | -0.117 | -0.061 | -0.354 | -0.241 | 0.103 | 0.026 |
| 149.2 | A | -0.016 | 0.023 | 0.069 | 0.082 | -0.054 | -0.131 |
| 153.1 | A | 0.030 | -1.299 | 0.653 | 0.177 | 0.098 | 0.333 |
| 155.1 | A | -0.224 | -0.146 | 0.426 | -0.047 | 0.686 | -0.173 |
| 158.7 | A | 0.870 | 0.987 | -1.279 | -1.024 | -0.006 | 0.566 |
| 159.4 | A | 0.401 | 0.404 | 0.150 | -0.778 | 0.755 | -0.420 |
| 160.9 | A | -0.173 | 0.556 | -0.481 | -1.229 | 0.834 | -0.740 |
| 162.6 | A | -0.653 | -0.489 | 0.163 | -0.122 | 0.294 | -0.329 |
| 164.5 | A | -1.373 | -0.102 | 1.226 | 0.518 | 0.890 | 0.198 |
| 166.1 | A | 0.047 | -0.461 | -0.287 | -0.797 | 0.495 | -0.719 |
| 167.6 | A | 0.827 | 0.224 | 0.131 | -0.946 | 0.791 | -0.786 |
| 168.5 | A | -1.042 | 0.032 | -1.216 | 0.585 | -1.125 | 0.404 |
| 170.2 | A | 1.087 | 1.576 | -0.904 | -0.649 | -0.493 | 1.029 |
| 172.7 | A | 0.082 | -0.452 | 0.295 | 0.257 | -0.231 | -0.206 |
| 176.2 | A | -1.798 | -0.101 | 0.279 | 0.554 | -0.602 | 0.301 |
| 179.1 | A | 0.634 | 0.116 | -0.862 | -0.978 | -0.226 | 0.438 |
| 184.0 | A | 0.041 | -2.863 | -0.059 | 0.418 | -0.240 | -0.106 |
| 189.6 | A | -0.691 | -1.305 | 0.249 | -0.126 | 1.417 | -0.273 |
| 191.5 | A | -2.566 | 1.508 | 2.298 | 0.799 | -1.001 | 0.495 |
| 193.4 | A | 2.191 | -2.731 | -3.164 | -2.552 | -0.220 | -0.318 |
| 194.0 | A | -0.488 | 0.371 | 3.125 | 2.853 | 1.208 | -0.470 |
| 196.9 | A | -0.059 | -0.217 | 0.512 | 0.231 | 0.369 | -0.095 |
| 199.6 | A | 0.474 | -0.729 | 0.017 | -0.082 | -0.975 | 0.430 |
| 206.4 | A | -0.538 | -0.673 | -0.441 | -0.427 | 2.650 | -1.114 |
| 210.7 | A | -2.172 | 3.248 | -0.753 | -0.690 | 1.068 | 0.256 |
| 213.0 | A | 0.846 | -1.927 | -0.177 | -0.032 | -0.519 | -0.006 |
| 214.8 | A | -3.363 | 5.705 | -0.770 | -0.340 | 0.169 | 0.412 |
| 220.7 | A | -0.297 | 0.936 | -0.646 | -0.143 | -1.787 | 1.281 |
| 227.3 | A | -0.036 | -0.703 | 0.507 | 0.111 | -0.584 | 0.316 |
| 239.6 | A | 0.146 | -0.640 | 0.608 | 0.952 | -0.371 | -0.125 |
| 243.2 | A | -0.402 | 0.985 | -0.534 | 0.298 | 0.142 | 1.118 |
| 247.1 | A | -0.490 | 0.606 | -0.510 | 0.563 | 0.597 | 1.201 |
| 255.9 | A | -0.133 | 1.482 | -0.836 | -0.492 | -0.204 | 0.411 |
| 261.4 | A | 0.246 | 0.134 | 0.596 | 1.480 | -1.211 | -0.338 |
| 265.5 | A | -0.823 | -0.901 | -0.138 | 0.312 | 0.650 | -0.678 |
| 270.6 | A | 1.986 | -0.007 | 0.774 | -0.278 | -1.196 | 0.392 |
| 284.6 | A | -0.651 | -1.738 | -0.772 | 0.356 | 0.528 | -0.170 |
| 318.2 | A | 0.611 | 0.450 | 1.237 | -0.064 | -0.496 | 0.289 |
| 326.7 | A | -0.452 | 1.113 | -0.009 | 0.341 | -0.941 | 0.293 |
| 333.0 | A | -1.400 | -2.639 | -0.917 | 0.781 | 1.048 | -0.160 |
| 340.0 | A | 6.167 | 8.276 | 4.185 | -0.022 | -0.016 | -0.323 |
| 341.8 | A | -2.964 | -1.186 | -3.528 | -0.410 | 0.427 | -0.057 |
| 355.5 | A | -4.730 | -4.033 | -3.506 | -0.113 | -1.006 | -0.213 |
| 357.9 | A | 2.014 | 4.028 | -0.116 | -0.215 | 0.011 | -0.747 |
| 367.2 | A | 1.544 | 1.876 | 1.378 | 0.796 | 0.492 | -0.665 |
| 368.8 | A | 1.087 | -0.550 | -0.814 | 0.951 | 1.438 | 0.802 |
| 372.3 | A | -0.594 | 0.430 | -0.343 | 0.891 | -0.115 | 0.606 |
| 378.1 | A | -3.724 | -0.371 | -1.586 | -1.509 | -2.272 | -0.233 |
| 380.8 | A | 3.292 | 5.923 | 2.044 | -0.434 | -0.273 | -0.195 |
| 382.7 | A | 1.315 | 0.923 | 1.387 | -0.169 | -0.244 | 0.450 |
| 385.0 | A | -3.317 | -3.355 | -2.245 | 0.041 | -0.586 | -0.631 |
| 389.5 | A | -3.991 | -1.969 | -6.852 | 0.194 | 1.305 | -1.250 |
| 393.8 | A | 1.059 | 3.899 | 1.368 | -0.109 | 0.838 | -0.453 |
| 400.5 | A | -1.799 | 0.230 | -1.012 | -0.517 | -0.453 | -0.496 |
| 411.7 | A | -0.421 | -0.582 | -2.352 | 1.281 | 0.863 | -0.339 |
| 419.4 | A | 2.691 | 5.702 | 5.689 | -0.326 | -0.129 | -0.677 |
| 425.3 | A | -1.216 | -1.912 | -4.065 | 0.480 | 0.788 | -0.280 |

## The lines of a powder

A powder sees only a tensor's mean a and its anisotropy γ, summed in squares over any partners. The activity, here for each primitive cell, is 45a² + 7γ², and the depolarisation ratio is 3γ²/(45a² + 4γ²), which is 0.75 unless the mode keeps the whole symmetry. For the strongest line, at 25 cm⁻¹ (A), a² = 0.2211 and γ² = 1.3636 Å⁴/amu, so 45a² + 7γ² = 19.50. A line's area is the activity times (ν₀ − ν)⁴ (n + 1)/ν, where ν₀ is the laser's 18,797 cm⁻¹ and n is the mode's occupation, here 7.991 at 300 K. These modes include polar ones. Light that is sent straight back makes a wave along its own path, whose field mixes those modes and moves some of their scattering to other frequencies. So the waves were found for 300 directions, and each one's scattering was shared among the modes that it is made of, with a weight of 1/(1 + (Δ/15 cm⁻¹)⁴) for its distance Δ from each. That usually lowers a polar line's activity, and mixing can raise it. The depolarisation ratios are those of the plain tensors. For this line the activity that is seen becomes 14.96. As the share of the light that is sent straight back, this line's is 433 × 10⁻⁹ per cm and steradian.

| cm⁻¹ | Symmetry | a² | γ² | Activity (Å⁴/amu) | Activity seen | Depolarisation | Area (strongest = 100) | Kinetic energy and motion |
| --- | --- | --- | --- | --- | --- | --- | --- | --- |
| 24.6 | A | 0.221 | 1.36 | 19.5 | 15.0 | 0.27 | 100.0 | Ag 47%, Cl 37%, Nb 17% |
| 25.2 | A | 0.0916 | 0.848 | 10.1 | 13.7 | 0.34 | 87.0 | Cl 40%, Ag 38%, Nb 22% |
| 28.9 | A | 0.0164 | 0.148 | 1.78 | 1.67 | 0.33 | 8.1 | Cl 50%, Ag 27%, Nb 23% |
| 31.7 | A | 0.166 | 1.78 | 19.9 | 19.3 | 0.37 | 78.9 | Ag 47%, Cl 37%, Nb 16% |
| 32.8 | A | 0.0265 | 0.684 | 5.98 | 6.47 | 0.52 | 24.7 | Cl 44%, Ag 34%, Nb 23% |
| 36.1 | A | 0.0295 | 0.287 | 3.33 | 3.74 | 0.35 | 11.9 | Cl 49%, Ag 28%, Nb 23% |
| 36.5 | A | 0.168 | 1.59 | 18.7 | 18.3 | 0.34 | 56.9 | Cl 43%, Ag 35%, Nb 22% |
| 39.5 | A | 0.0100 | 0.261 | 2.28 | 2.28 | 0.52 | 6.1 | Cl 57%, Nb 22%, Ag 22% |
| 40.6 | A | 0.0094 | 0.670 | 5.12 | 5.39 | 0.65 | 13.7 | Cl 49%, Ag 43% |
| 43.7 | A | 0.0952 | 1.04 | 11.5 | 11.2 | 0.37 | 24.7 | Cl 51%, Ag 39% |
| 47.4 | A | 0.0963 | 0.845 | 10.3 | 10.8 | 0.33 | 20.3 | Cl 58%, Ag 26%, Nb 15% |
| 49.9 | A | 0.0619 | 0.502 | 6.30 | 6.37 | 0.31 | 10.9 | Cl 67%, Ag 19% |
| 52.2 | A | 0.0103 | 0.545 | 4.28 | 4.65 | 0.62 | 7.3 | Cl 56%, Ag 23%, Nb 21% |
| 53.7 | A | 0.0656 | 2.30 | 19.1 | 18.8 | 0.57 | 28.0 | Cl 85% |
| 54.7 | A | 0.0244 | 0.129 | 2.00 | 3.33 | 0.24 | 4.8 | Cl 72%, Nb 15% |
| 55.3 | A | 0.0056 | 0.432 | 3.28 | 2.78 | 0.65 | 3.9 | Cl 80% |
| 59.1 | A | 0.0351 | 1.15 | 9.64 | 9.73 | 0.56 | 12.1 | Cl 69%, Ag 23% |
| 59.8 | A | 0.0459 | 0.723 | 7.13 | 6.88 | 0.44 | 8.4 | Cl 63%, Nb 27% |
| 62.4 | A | 0.0339 | 0.313 | 3.71 | 3.69 | 0.34 | 4.1 | Cl 85% |
| 63.9 | A | 0.0398 | 0.868 | 7.87 | 7.90 | 0.49 | 8.5 | Cl 91% |
| 69.2 | A | 0.0001 | 2.33 | 16.3 | 16.4 | 0.75 | 15.2 | Cl 82% |
| 70.2 | A | 0.0135 | 0.272 | 2.51 | 3.98 | 0.48 | 3.6 | Cl 76%, Ag 18% |
| 70.9 | A | 0.0039 | 1.07 | 7.69 | 6.49 | 0.72 | 5.8 | Cl 80% |
| 73.2 | A | 0.0123 | 0.409 | 3.42 | 3.01 | 0.56 | 2.5 | Cl 67%, Ag 21% |
| 76.3 | A | 0.0007 | 0.0989 | 0.725 | 0.682 | 0.69 | 0.5 | Cl 82% |
| 77.4 | A | 0.0018 | 0.112 | 0.865 | 0.842 | 0.63 | 0.6 | Cl 89% |
| 80.0 | A | 0.0005 | 1.42 | 9.99 | 9.91 | 0.75 | 7.0 | Cl 79% |
| 80.7 | A | 0.0011 | 0.466 | 3.31 | 3.40 | 0.73 | 2.4 | Cl 68%, Ag 24% |
| 83.2 | A | 0.0394 | 0.0467 | 2.10 | 2.03 | 0.07 | 1.3 | Cl 77%, Ag 16% |
| 85.3 | A | 0.0019 | 0.804 | 5.71 | 5.76 | 0.73 | 3.6 | Cl 70%, Ag 22% |
| 89.4 | A | 0.0019 | 0.626 | 4.47 | 4.57 | 0.73 | 2.6 | Cl 76%, Ag 16% |
| 90.6 | A | 0.0134 | 0.413 | 3.49 | 3.36 | 0.55 | 1.9 | Cl 76% |
| 93.5 | A | 0.0160 | 0.749 | 5.96 | 6.02 | 0.60 | 3.2 | Cl 76% |
| 98.7 | A | 0.326 | 1.17 | 22.8 | 23.0 | 0.18 | 11.1 | Cl 81% |
| 102.0 | A | 0.0003 | 2.25 | 15.7 | 15.9 | 0.75 | 7.2 | Cl 79%, Nb 21% |
| 103.8 | A | 0.0323 | 2.28 | 17.4 | 17.4 | 0.65 | 7.7 | Cl 79%, Nb 17% |
| 106.7 | A | 0.0109 | 4.40 | 31.3 | 31.3 | 0.73 | 13.2 | Cl 93% |
| 110.4 | A | 0.0021 | 0.363 | 2.63 | 2.71 | 0.70 | 1.1 | Cl 91% |
| 113.3 | A | 0.0728 | 2.73 | 22.4 | 21.6 | 0.58 | 8.2 | Cl 88% |
| 115.3 | A | 0 | 4.05 | 28.3 | 30.6 | 0.75 | 11.2 | Cl 82% |
| 118.6 | A | 0 | 6.42 | 45.0 | 44.2 | 0.75 | 15.4 | Cl 89% |
| 122.0 | A | 0.0058 | 9.57 | 67.2 | 66.3 | 0.74 | 22.0 | Cl 90% |
| 124.1 | A | 0.0318 | 0.617 | 5.75 | 6.63 | 0.47 | 2.1 | Cl 80%, Nb 17% |
| 125.0 | A | 0.0704 | 1.59 | 14.3 | 13.9 | 0.50 | 4.4 | Cl 79%, Nb 18% |
| 130.4 | A | 0.0919 | 0.877 | 10.3 | 12.4 | 0.34 | 3.6 | Cl 84% |
| 131.9 | A | 0.0703 | 5.99 | 45.1 | 52.0 | 0.66 | 15.0 | Cl 90% |
| 133.8 | A | 0.0127 | 6.65 | 47.1 | 38.6 | 0.73 | 10.9 | Cl 89% |
| 136.7 | A | 0.0185 | 6.50 | 46.4 | 45.2 | 0.73 | 12.3 | Cl 82% |
| 143.4 | A | 0.0314 | 0.280 | 3.38 | 3.16 | 0.33 | 0.8 | Cl 84%, Nb 16% |
| 149.2 | A | 0.0006 | 0.0862 | 0.632 | 2.99 | 0.69 | 0.7 | Cl 73%, Nb 26% |
| 153.1 | A | 0.0421 | 3.44 | 26.0 | 27.3 | 0.66 | 6.1 | Cl 74%, Nb 25% |
| 155.1 | A | 0.0004 | 1.88 | 13.2 | 22.2 | 0.75 | 4.8 | Cl 75%, Nb 24% |
| 158.7 | A | 0.0372 | 8.99 | 64.6 | 51.2 | 0.72 | 10.8 | Cl 80%, Nb 19% |
| 159.4 | A | 0.101 | 4.12 | 33.4 | 43.6 | 0.59 | 9.1 | Cl 78%, Nb 21% |
| 160.9 | A | 0.0011 | 9.11 | 63.8 | 57.4 | 0.75 | 11.8 | Cl 80%, Nb 20% |
| 162.6 | A | 0.106 | 1.19 | 13.1 | 18.1 | 0.37 | 3.7 | Cl 84%, Nb 15% |
| 164.5 | A | 0.0069 | 8.37 | 58.9 | 51.8 | 0.74 | 10.2 | Cl 77%, Nb 22% |
| 166.1 | A | 0.0546 | 4.40 | 33.2 | 33.7 | 0.66 | 6.6 | Cl 93% |
| 167.6 | A | 0.155 | 6.84 | 54.9 | 56.6 | 0.60 | 10.8 | Cl 91% |
| 168.5 | A | 0.551 | 6.69 | 71.6 | 66.7 | 0.39 | 12.7 | Cl 74%, Nb 25% |
| 170.2 | A | 0.344 | 10.3 | 87.9 | 90.9 | 0.55 | 17.0 | Cl 85%, Nb 15% |
| 172.7 | A | 0.0006 | 0.930 | 6.54 | 6.26 | 0.74 | 1.1 | Cl 84%, Nb 15% |
| 176.2 | A | 0.291 | 5.95 | 54.7 | 56.3 | 0.48 | 9.9 | Cl 77%, Nb 17% |
| 179.1 | A | 0.0014 | 5.33 | 37.4 | 45.2 | 0.75 | 7.8 | Cl 97% |
| 184.0 | A | 0.922 | 8.88 | 104 | 106 | 0.35 | 17.4 | Cl 83% |
| 189.6 | A | 0.339 | 8.13 | 72.2 | 70.0 | 0.51 | 10.9 | Cl 93% |
| 191.5 | A | 0.171 | 26.1 | 190 | 247 | 0.70 | 37.9 | Cl 86% |
| 193.4 | A | 1.52 | 46.5 | 394 | 297 | 0.55 | 44.8 | Cl 89% |
| 194.0 | A | 1.01 | 40.1 | 326 | 345 | 0.59 | 51.8 | Cl 93% |
| 196.9 | A | 0.0062 | 1.04 | 7.55 | 11.7 | 0.70 | 1.7 | Cl 96% |
| 199.6 | A | 0.0063 | 4.53 | 32.0 | 57.4 | 0.74 | 8.2 | Cl 87% |
| 206.4 | A | 0.303 | 25.4 | 191 | 167 | 0.66 | 22.6 | Cl 88% |
| 210.7 | A | 0.0116 | 28.7 | 202 | 179 | 0.75 | 23.5 | Cl 90% |
| 213.0 | A | 0.176 | 6.71 | 54.9 | 121 | 0.58 | 15.6 | Cl 88%; stretches Nb–Cl |
| 214.8 | A | 0.274 | 66.4 | 477 | 425 | 0.72 | 54.0 | Cl 94% |
| 220.7 | A | 0 | 16.6 | 116 | 120 | 0.75 | 14.6 | Cl 85% |
| 227.3 | A | 0.0060 | 2.46 | 17.5 | 15.2 | 0.73 | 1.8 | Cl 97%; stretches Nb–Cl |
| 239.6 | A | 0.0014 | 4.37 | 30.7 | 40.7 | 0.75 | 4.3 | Cl 94%; stretches Nb–Cl |
| 243.2 | A | 0.0003 | 6.20 | 43.4 | 44.8 | 0.75 | 4.7 | Cl 97%; stretches Nb–Cl |
| 247.1 | A | 0.0173 | 7.57 | 53.7 | 44.8 | 0.73 | 4.5 | Cl 97%; stretches Nb–Cl |
| 255.9 | A | 0.0292 | 5.60 | 40.5 | 41.1 | 0.71 | 4.0 | Cl 96%; stretches Nb–Cl |
| 261.4 | A | 0.106 | 11.5 | 85.2 | 64.7 | 0.68 | 6.0 | Cl 95%; stretches Nb–Cl |
| 265.5 | A | 0.385 | 3.47 | 41.6 | 45.8 | 0.33 | 4.2 | Cl 96%; stretches Nb–Cl |
| 270.6 | A | 0.843 | 8.01 | 94.0 | 100 | 0.34 | 8.8 | Cl 97%; stretches Nb–Cl |
| 284.6 | A | 1.11 | 2.37 | 66.6 | 69.6 | 0.12 | 5.7 | Cl 97%; stretches Nb–Cl |
| 318.2 | A | 0.587 | 1.52 | 37.0 | 46.5 | 0.14 | 3.2 | Cl 73%, Nb 27%; stretches Nb–Cl |
| 326.7 | A | 0.0473 | 5.21 | 38.6 | 75.7 | 0.68 | 5.0 | Cl 76%, Nb 24%; stretches Nb–Cl |
| 333.0 | A | 2.73 | 7.56 | 176 | 123 | 0.15 | 7.9 | Cl 80%, Nb 20%; stretches Nb–Cl |
| 340.0 | A | 38.6 | 12.9 | 1825 | 1340 | 0.02 | 83.7 | Cl 83%, Nb 17%; stretches Nb–Cl |
| 341.8 | A | 6.55 | 5.54 | 334 | 877 | 0.05 | 54.4 | Cl 81%, Nb 19%; stretches Nb–Cl |
| 355.5 | A | 16.7 | 4.34 | 783 | 659 | 0.02 | 38.6 | Cl 87%; stretches Nb–Cl |
| 357.9 | A | 3.90 | 14.7 | 278 | 278 | 0.19 | 16.1 | Cl 78%, Nb 22%; stretches Nb–Cl |
| 367.2 | A | 2.56 | 4.15 | 144 | 140 | 0.09 | 7.8 | Cl 73%, Nb 27%; stretches Nb–Cl |
| 368.8 | A | 0.0085 | 14.0 | 98.5 | 142 | 0.74 | 7.9 | Cl 72%, Nb 28%; stretches Nb–Cl |
| 372.3 | A | 0.0285 | 4.37 | 31.9 | 87.7 | 0.70 | 4.8 | Cl 72%, Nb 28%; stretches Nb–Cl |
| 378.1 | A | 3.59 | 31.1 | 379 | 332 | 0.33 | 17.8 | Cl 74%, Nb 26%; stretches Nb–Cl |
| 380.8 | A | 14.1 | 12.7 | 722 | 358 | 0.06 | 19.0 | Cl 74%, Nb 25%; stretches Nb–Cl |
| 382.7 | A | 1.46 | 1.06 | 73.1 | 276 | 0.05 | 14.5 | Cl 80%, Nb 20%; stretches Nb–Cl |
| 385.0 | A | 8.83 | 3.42 | 421 | 548 | 0.02 | 28.6 | Cl 83%, Nb 17%; stretches Nb–Cl |
| 389.5 | A | 18.2 | 28.0 | 1016 | 767 | 0.09 | 39.4 | Cl 79%, Nb 21%; stretches Nb–Cl |
| 393.8 | A | 4.45 | 10.0 | 270 | 231 | 0.13 | 11.6 | Cl 70%, Nb 30%; stretches Nb–Cl |
| 400.5 | A | 0.740 | 5.30 | 70.4 | 116 | 0.29 | 5.7 | Cl 80%, Nb 20%; stretches Nb–Cl |
| 411.7 | A | 1.25 | 10.9 | 133 | 174 | 0.33 | 8.3 | Cl 75%, Nb 25%; stretches Nb–Cl |
| 419.4 | A | 22.0 | 10.8 | 1067 | 1089 | 0.03 | 50.3 | Cl 75%, Nb 25%; stretches Nb–Cl |
| 425.3 | A | 5.75 | 9.41 | 325 | 198 | 0.10 | 9.0 | Cl 68%, Nb 32%; stretches Nb–Cl |

The Raman tensors are static ones, which hold for a laser well below the crystal's electronic transitions. On its k-mesh, r²SCAN+rVV10 gives a gap of 1.64 eV and a smallest direct gap of 1.65 eV. The r²SCAN run for the field gives a gap of 1.64 eV on its own mesh. The laser's 2.33 eV is above every gap calculated here, so the crystal is likely to absorb the light and scatter it resonantly.

These gaps are only a guide to where absorption starts, since semilocal functionals tend to make gaps too small, a k-mesh can miss the band edges, and excitons are left out. The modes' frequencies and symmetries don't depend on the laser, but the strengths are those of scattering far from resonance, and a spectrum measured with this laser may have different ones.

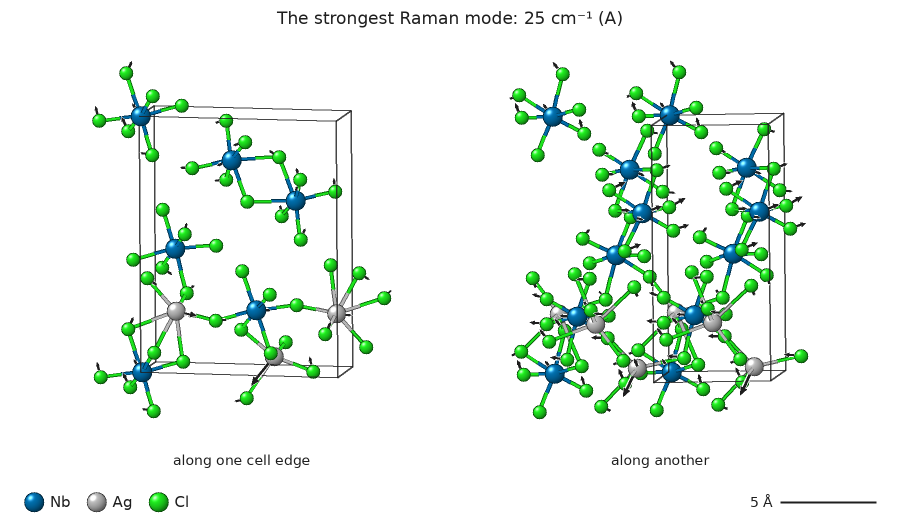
The strongest Raman mode of polymorph S2 of Nb5Ag3Cl28, at 25 cm⁻¹ (A). Its kinetic energy and motion: Ag 47%, Cl 37%, Nb 17%. The arrows give the atoms' displacements, much enlarged and seen along two edges of the cell. Those under 15% of the largest are left out.

With each line a Lorentzian of 6 cm⁻¹, an assumed width, the spectrum's peaks are as follows, in % of the tallest.

| cm⁻¹ | Height |
| --- | --- |
| 25 | 100.0 |
| 32 | 76.6 |
| 54 | 31.1 |
| 70 | 16.7 |
| 80 | 9.1 |
| 90 | 6.7 |
| 106 | 13.7 |
| 122 | 19.6 |
| 132 | 17.5 |
| 160 | 21.8 |
| 168 | 25.9 |
| 177 | 15.2 |
| 193 | 64.4 |
| 214 | 40.3 |
| 243 | 5.4 |
| 256 | 4.2 |
| 262 | 5.4 |
| 265 | 5.1 |
| 270 | 5.9 |
| 284 | 3.7 |
| 319 | 3.7 |
| 341 | 62.8 |
| 356 | 27.1 |
| 368 | 12.6 |
| 384 | 30.1 |
| 389 | 28.7 |
| 420 | 26.0 |

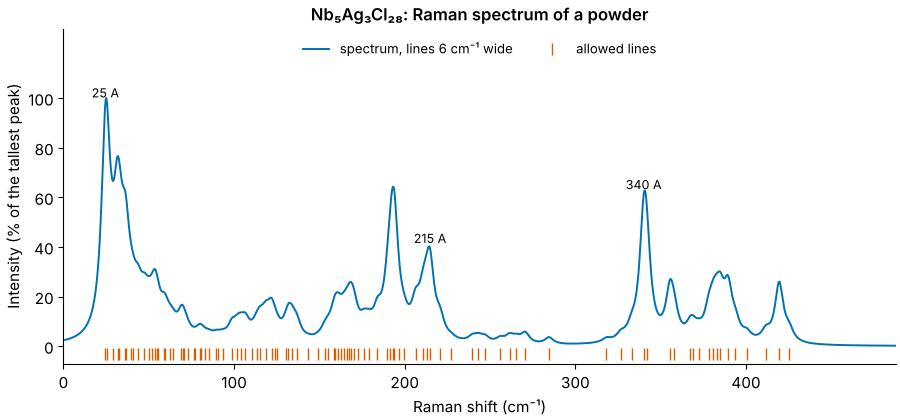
The Stokes Raman spectrum of a powder of polymorph S2 of Nb5Ag3Cl28, for a laser at 532 nm and 300 K, with resonance left out, with an assumed width of 6 cm⁻¹. The ticks mark every real line that symmetry allows.

## Error bars

The program's estimate of 0.13 Å² is 0% of the largest slope, 42 Å². An area goes as a slope's square, so the strongest lines' areas are within about 1%, and weak lines' less well.

The error bars are numerical, and rounded up. They leave out the functional's own error, which is usually the larger, and all effects of temperature.

```
Our DFT code, r²SCAN, the Raman tensors by third-order perturbation theory: 36 atoms (P1 at rest), 4×2×2 k-points, 500 eV, 39 s on one NVIDIA H100 GPU
```

## Limits

The polarisability is the static one. Widths are assumed, and overtones and longitudinal lines are left out.
